# Growing a film: the amorphous limit and substrates: BaSrHgPbO4, polymorph F1

The nominal charges in BaSrHgPbO4 are Ba +2, Sr +2, Hg +2, Pb +2 and O -2.

Five copies of S1, of 96 atoms each, were melted in the learned potential at 3200 K, which is superheated and no melting point, and held there for 8 ps. Each liquid was relaxed as it stood, and also cooled from 2400 to 640 K at 55 K/ps and then relaxed.

To melt it, the crystal was expanded and heated in steps. The slowest element's mean square displacement in each step, as the median of the five, and then in each held liquid over its second half:
```
1200 K  0.31 Å²
1600 K  0.56 Å²
2000 K  0.75 Å²
2500 K  2.39 Å²
3200 K  7.98 Å²
in the liquids: 14.6 9.6 9.8 16.2 12.3 Å²
```

Energies in meV/atom at 0 K. Strongest Bragg peak (S1 has 1.00; above 0.5 not counted as a glass). Share of the nominal anions bonded to another one.
```
melt  quench   E - E(S1)  V/V(S1)  Bragg peak  paired anions
   1  at once     +224.4     1.10        0.22           0.17
   2  at once     +244.1     1.11        0.18           0.21
   3  at once     +263.7     1.09        0.20           0.21
   4  at once     +228.4     1.08        0.19           0.21
   5  at once     +229.7     1.12        0.22           0.08
   1  cooled      +159.4     1.12        0.16           0.08
   2  cooled      +173.1     1.09        0.17           0.12
   3  cooled      +142.0     1.07        0.26           0.04
   4  cooled      +157.6     1.10        0.30           0.04
   5  cooled      +127.8     1.09        0.31           0.00
at once: 5 glasses, lowest +224.4, mean +238.1, standard deviation 16.2
cooled: 5 glasses, lowest +127.8, mean +152.0, standard deviation 17.4
```

The samples are small and were cooled in picoseconds, so a real amorphous film would lie lower, and the limit is an upper bound. The standard deviation is between melts, and leaves out the error of the potential. Only lattices were compared, with nothing calculated of the interface or of reactions at it. Matches in large cells often arise by chance. The glasses have more bonds between anions than the crystal, so they aren't quite the same compound in another arrangement.

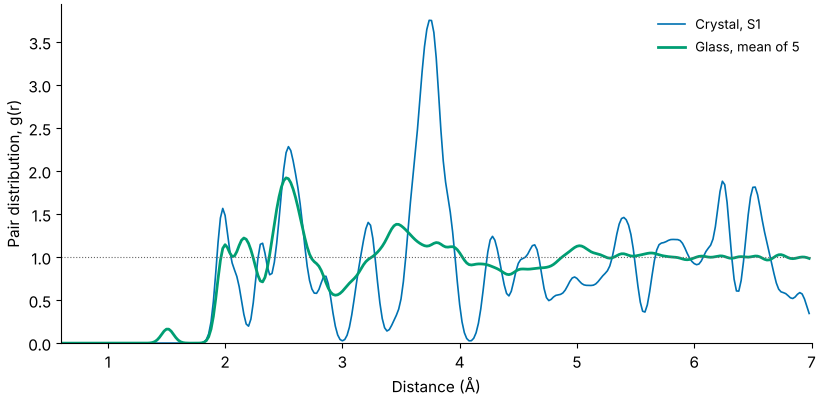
The pair distribution of all atoms in S1 and in the cooled glasses, broadened by 0.05 Å.

Each close polymorph's matches follow. Planes are indexed in the conventional cell on the first line, and a positive strain stretches the film.

```
F1: Cm, a b c 13.810 3.810 6.268, angles 90.0 111.0 90.0, from DFT, at this ordering's positions with shared sites taken as one
substrate  face        film plane  cells, film:substrate  area (Å²)  film's strains (%)
CaF2       (0 0 1)     (2 0 -1)                      2:4       58.6  +2.33 +0.45
Si         (0 0 1)     (2 0 -1)                      2:4       59.1  +2.74 +0.85
GaP        (0 0 1)     (2 0 -1)                      2:4       59.2  +2.83 +0.94
AlN        (0 0 0 1)   (1 1 0)                      2:10       83.3  +0.45 -1.59
SrTiO3     (1 1 0)     (2 0 1)                       2:4       85.9  +2.27 +1.48
SiC        (0 0 0 1)   (1 1 0)                      2:10       81.8  -0.44 -2.46
substrates that match: 7 of 29, the first 6 shown
```

```
S21: P1, a b c 7.760 12.731 14.329, angles 68.9 74.3 89.6, from DFT
substrate  face        film plane  cells, film:substrate  area (Å²)  film's strains (%)
BaF2       (1 1 1)     (0 0 1)                       1:6       98.8  +2.77 -2.71
Cu         (1 1 1)     (0 0 1)                      1:18       98.8  +2.79 -2.69
CaF2       (0 0 1)     (0 1 1)                       1:8      117.2  +2.78 -1.39
GaAs       (1 1 1)     (0 1 0)                       1:8      110.6  +2.96 +0.31
substrates that match: 4 of 29
```

```
S161: P2_1, a b c 7.408 5.401 7.814, angles 90.0 107.0 90.0, from DFT
substrate  face        film plane  cells, film:substrate  area (Å²)  film's strains (%)
GaP        (1 1 0)     (1 0 0)                       1:2       41.8  +0.71 -1.56
Si         (1 1 0)     (1 0 0)                       1:2       41.8  +0.62 -1.64
SiC        (0 0 0 1)   (1 0 -1)                      1:6       49.1  +1.81 -1.42
CaF2       (1 1 0)     (1 0 0)                       1:2       41.4  +0.22 -2.03
SrTiO3     (1 1 0)     (1 0 0)                       1:2       43.0  +2.04 -0.25
LaAlO3     (0 0 0 1)   (1 0 -1)                      1:2       49.6  +2.33 -0.92
substrates that match: 12 of 29, the first 6 shown
```

```
S6: P1, a b c 7.162 13.398 14.858, angles 114.9 99.6 92.2, from DFT
substrate  face        film plane  cells, film:substrate  area (Å²)  film's strains (%)
TiO2       (1 1 0)     (0 0 1)                       1:5       95.6  +1.80 -2.03
MgF2       (1 1 0)     (0 0 1)                       1:5       98.4  +2.89 -0.21
substrates that match: 2 of 29
```

```
S51: P1, a b c 7.719 7.754 22.269, angles 80.3 82.6 75.3, from DFT
substrate  face        film plane  cells, film:substrate  area (Å²)  film's strains (%)
CaF2       (0 0 1)     (0 0 1)                       2:8      117.2  +2.10 -0.85
Cu         (1 1 1)     (0 0 1)                      2:21      115.3  +1.79 -2.16
BaF2       (1 1 1)     (0 0 1)                       2:7      115.2  +1.76 -2.18
Si         (0 0 1)     (0 0 1)                       2:8      118.1  +2.51 -0.46
GaP        (0 0 1)     (0 0 1)                       2:8      118.3  +2.60 -0.37
substrates that match: 5 of 29
```

```
S20: P1, a b c 7.449 9.468 14.306, angles 107.4 99.4 91.3, from DFT
substrate  face        film plane  cells, film:substrate  area (Å²)  film's strains (%)
BaF2       (1 1 0)     (0 1 -1)                      1:4      107.5  +1.40 -1.03
Pt         (1 1 1)     (0 1 -1)                     1:16      106.9  +1.83 -2.00
substrates that match: 2 of 29
```

```
S34: P1, a b c 7.460 8.998 18.948, angles 91.5 91.2 95.6, from DFT
substrates that match: 0 of 29
```

```
S60: P1, a b c 7.182 7.435 18.119, angles 84.8 85.2 80.7, from DFT
substrate  face        film plane  cells, film:substrate  area (Å²)  film's strains (%)
Pt         (1 1 1)     (0 0 1)                       1:8       53.5  +2.78 -1.28
BaF2       (1 1 0)     (0 0 1)                       2:4      107.5  +1.78 +0.25
SrTiO3     (1 1 1)     (0 0 1)                       2:4      105.2  +1.95 -2.08
substrates that match: 3 of 29
```

```
S28: P1, a b c 7.748 11.160 15.392, angles 92.4 104.3 99.7, from DFT
substrate  face        film plane  cells, film:substrate  area (Å²)  film's strains (%)
Cu         (1 1 1)     (0 1 0)                      1:21      115.3  +2.35 -2.53
BaF2       (1 1 1)     (0 1 0)                       1:7      115.2  +2.33 -2.55
CaF2       (0 0 1)     (0 1 0)                       1:8      117.2  +2.66 -1.22
substrates that match: 3 of 29
```

```
S40: P1, a b c 7.452 11.905 12.192, angles 64.7 81.6 76.1, from DFT
substrate  face        film plane  cells, film:substrate  area (Å²)  film's strains (%)
Pt         (1 1 1)     (0 0 1)                      1:13       86.9  +2.51 -1.56
substrates that match: 1 of 29
```

Those substrates' conventional cells, in Å, as relaxed in r²SCAN+rVV10:
```
CaF2     Fm-3m     5.413 5.413 5.413
Si       Fd-3m     5.434 5.434 5.434
GaP      F-43m     5.439 5.439 5.439
AlN      P6_3mc    3.101 3.101 4.969
SrTiO3   Pm-3m     3.897 3.897 3.897
SiC      P6_3mc    3.074 3.074 10.063
BaF2     Fm-3m     6.166 6.166 6.166
Cu       Fm-3m     3.561 3.561 3.561
GaAs     F-43m     5.649 5.649 5.649
LaAlO3   R-3c      5.351 5.351 13.075
TiO2     P4_2/mnm  4.583 4.583 2.951
MgF2     P4_2/mnm  4.595 4.595 3.030
Pt       Fm-3m     3.929 3.929 3.929
```
